# Bound pairs of defects: Al2ZnW3O13, polymorph F2

The nominal charges in Al2ZnW3O13 are Al +3, Zn +2, W +6 and O -2.

Defects of opposite charge attract, and two antisites that undo each other can sit side by side. So the cheapest neutral exchanges or pairs of vacancies were put in one cell and relaxed, the first on its chosen site and the second on the nearest site of its kind. A vacancy near its own interstitial wasn't tried. Such a pair may heal, but where it doesn't it can be much cheaper than the two apart. Such a cell is neutral, but its dipole still meets its images. That is taken away as for two point charges, of the size that the two have when apart, in the static permittivity, and half of it joins the error bar, taken at their nominal charges if those are larger.

The supercell of 114 atoms, the settings of VASP's r²SCAN+rVV10, the formation energy and the crystal's chemical potentials are those of the native point defects. There the perfect cell's energy was −1785.5007 eV, and HSE06's band edges gave E_v = 1.031 eV and a gap of 4.36 eV.

## The Al-on-Zn antisite with the Zn-on-Al antisite

The two sites are 3.27 Å apart in the perfect crystal. VASP printed this energy after each step of the relaxation, in eV, and then these last iterations.

```
   1 F= -.17822597E+04 E0= -.17822597E+04  d E =-.308409E-31
   1 F= -.17842567E+04 E0= -.17842567E+04  d E =-.178426E+04
   2 F= -.17842800E+04 E0= -.17842800E+04  d E =-.178428E+04
   3 F= -.17850033E+04 E0= -.17850033E+04  d E =-.178500E+04
   4 F= -.17848793E+04 E0= -.17848793E+04  d E =-.178488E+04
   5 F= -.17851958E+04 E0= -.17851958E+04  d E =-.178520E+04
   6 F= -.17852627E+04 E0= -.17852627E+04  d E =-.178526E+04
   7 F= -.17852781E+04 E0= -.17852781E+04  d E =-.178528E+04
   8 F= -.17852925E+04 E0= -.17852925E+04  d E =-.178529E+04
   9 F= -.17853017E+04 E0= -.17853017E+04  d E =-.178530E+04
  10 F= -.17853088E+04 E0= -.17853088E+04  d E =-.178531E+04
  11 F= -.17853116E+04 E0= -.17853116E+04  d E =-.178531E+04
  12 F= -.17853142E+04 E0= -.17853142E+04  d E =-.178531E+04
  13 F= -.17853147E+04 E0= -.17853147E+04  d E =-.178531E+04
  14 F= -.17853152E+04 E0= -.17853152E+04  d E =-.178532E+04
  15 F= -.17853150E+04 E0= -.17853150E+04  d E =-.178531E+04
  16 F= -.17853154E+04 E0= -.17853154E+04  d E =-.178532E+04
  17 F= -.17853154E+04 E0= -.17853154E+04  d E =-.178532E+04
  18 F= -.17853157E+04 E0= -.17853157E+04  d E =-.178532E+04
   1 F= -.17853154E+04 E0= -.17853154E+04  d E =-.179473E-12

       N       E                     dE             d eps       ncg     rms          rms(c)
DAV:   1    -0.178534732793E+04   -0.17853E+04   -0.17445E+00   712   0.313E+00    0.945E-01
DAV:   2    -0.178532901411E+04    0.18314E-01   -0.11017E-01   992   0.125E+00    0.657E-01
DAV:   3    -0.178531763001E+04    0.11384E-01   -0.20354E-02   972   0.580E-01    0.351E-01
DAV:   4    -0.178531529236E+04    0.23376E-02   -0.20337E-02  1008   0.614E-01    0.132E-01
DAV:   5    -0.178531548636E+04   -0.19399E-03   -0.50806E-03  1008   0.331E-01    0.101E-01
DAV:   6    -0.178531539588E+04    0.90480E-04   -0.58245E-04   416   0.130E-01
   1 F= -.17853154E+04 E0= -.17853154E+04  d E =-.179473E-12

  free  energy   TOTEN  =     -1785.31539588 eV
  energy  without entropy=    -1785.31539588  energy(sigma->0) =    -1785.31539588
```

With the other k-point the same atoms gave this.

```
   1 F= -.17852929E+04 E0= -.17852929E+04  d E =-.205638E-20
```

Among the native defects, the two relaxed states gave these values.

| State | E_defect − E_perfect (eV) | Far atoms' constant (V) | E_corr (eV) | E_f against the pure elements, at E_F = 0 (eV) |
|---|---|---|---|---|
| Al-on-Zn antisite at +1 | −5.729 | −0.021 | 0.156 | −6.44 |
| Zn-on-Al antisite at −1 | 6.034 | 0.023 | 0.158 | 7.05 |

The pair's cell lies −1785.3154 − (−1785.5007) = 0.185 eV from the perfect one, and its largest force ended at 0.060 eV/Å. The relaxation and the second sampling of k took 36 min of wall time on 16 CPU cores. Far apart the two are cheapest at charges +1 and −1, where they cost (−5.729) + (0.156) + (6.034) + (0.158) = 0.619 eV, counting each one's difference and its correction. Two such point charges attract by 0.369 eV among their images and by 0.352 eV alone, so +0.016 eV is added to the pair's cell. Their binding energy is 0.619 − (0.202) = 0.42 ± 0.07 eV, where a positive value means that they attract. The error bar covers the k-points, the corrections and the three relaxations, and leaves out strain between images and the functional. An exchange adds and removes nothing, so the pair costs 0.20 eV under any conditions.

## The O vacancy with the Zn vacancy

The two sites are 3.54 Å apart in the perfect crystal. VASP printed this energy after each step of the relaxation, in eV, and then these last iterations.

```
   1 F= -.17612325E+04 E0= -.17612325E+04  d E =-.176827E-16
   1 F= -.17640835E+04 E0= -.17640835E+04  d E =-.176408E+04
   2 F= -.17645918E+04 E0= -.17645918E+04  d E =-.176459E+04
   3 F= -.17645552E+04 E0= -.17645552E+04  d E =-.176456E+04
   4 F= -.17649407E+04 E0= -.17649407E+04  d E =-.176494E+04
   5 F= -.17647854E+04 E0= -.17647854E+04  d E =-.176479E+04
   6 F= -.17651237E+04 E0= -.17651237E+04  d E =-.176512E+04
   7 F= -.17649717E+04 E0= -.17649717E+04  d E =-.176497E+04
   8 F= -.17651743E+04 E0= -.17651743E+04  d E =-.176517E+04
   9 F= -.17651750E+04 E0= -.17651750E+04  d E =-.176518E+04
  10 F= -.17651931E+04 E0= -.17651931E+04  d E =-.176519E+04
  11 F= -.17651886E+04 E0= -.17651886E+04  d E =-.176519E+04
  12 F= -.17652020E+04 E0= -.17652020E+04  d E =-.176520E+04
  13 F= -.17651999E+04 E0= -.17651999E+04  d E =-.176520E+04
  14 F= -.17652041E+04 E0= -.17652041E+04  d E =-.176520E+04
  15 F= -.17652030E+04 E0= -.17652030E+04  d E =-.176520E+04
  16 F= -.17652048E+04 E0= -.17652048E+04  d E =-.176520E+04
  17 F= -.17652039E+04 E0= -.17652039E+04  d E =-.176520E+04
  18 F= -.17652048E+04 E0= -.17652048E+04  d E =-.176520E+04
   1 F= -.17652044E+04 E0= -.17652044E+04  d E =-.663517E-27

       N       E                     dE             d eps       ncg     rms          rms(c)
...
DAV:   2    -0.176523837465E+04    0.36779E-01   -0.27594E-01   964   0.214E+00    0.969E-01
DAV:   3    -0.176521197059E+04    0.26404E-01   -0.46129E-02   992   0.833E-01    0.542E-01
DAV:   4    -0.176520389252E+04    0.80781E-02   -0.52338E-02  1008   0.107E+00    0.211E-01
DAV:   5    -0.176520468621E+04   -0.79369E-03   -0.17162E-02   992   0.540E-01    0.180E-01
DAV:   6    -0.176520439841E+04    0.28781E-03   -0.29459E-03   992   0.271E-01    0.856E-02
DAV:   7    -0.176520439521E+04    0.32004E-05   -0.45161E-04   408   0.596E-02
   1 F= -.17652044E+04 E0= -.17652044E+04  d E =-.663517E-27

  free  energy   TOTEN  =     -1765.20439521 eV
  energy  without entropy=    -1765.20439521  energy(sigma->0) =    -1765.20439521
```

With the other k-point the same atoms gave this.

```
   1 F= -.17651777E+04 E0= -.17651777E+04  d E =-.120068E-19
```

Among the native defects, the two relaxed states gave these values.

| State | E_defect − E_perfect (eV) | Far atoms' constant (V) | E_corr (eV) | E_f against the pure elements, at E_F = 0 (eV) |
|---|---|---|---|---|
| O vacancy at +2 | 1.817 | 0.104 | 0.332 | −1.47 |
| Zn vacancy at −2 | 18.294 | 0.067 | 0.673 | 8.34 |

The pair's cell lies −1765.2044 − (−1785.5007) = 20.296 eV from the perfect one, and its largest force ended at 0.047 eV/Å. The relaxation and the second sampling of k took 32 min of wall time on 16 CPU cores. Far apart the two are cheapest at charges +2 and −2, where they cost (1.817) + (0.332) + (18.294) + (0.673) = 21.116 eV, counting each one's difference and its correction. Two such point charges attract by 1.178 eV among their images and by 1.085 eV alone, so +0.093 eV is added to the pair's cell. Their binding energy is 21.116 − (20.390) = 0.73 ± 0.29 eV, where a positive value means that they attract. The error bar covers the k-points, the corrections and the three relaxations, and leaves out strain between images and the functional. With the removed atoms returned to their reservoirs, the pair costs 2.40 eV when O-rich and 2.40 eV when O-poor.

## The Al-on-W antisite with the W-on-Al antisite

The two sites are 3.02 Å apart in the perfect crystal. VASP printed this energy after each step of the relaxation, in eV, and then these last iterations.

```
   1 F= -.17797751E+04 E0= -.17797751E+04  d E =-.173536E-15
   1 F= -.17787363E+04 E0= -.17787363E+04  d E =-.177874E+04
   2 F= -.17820204E+04 E0= -.17820204E+04  d E =-.178202E+04
   3 F= -.17818753E+04 E0= -.17818753E+04  d E =-.178188E+04
   4 F= -.17826640E+04 E0= -.17826640E+04  d E =-.178266E+04
   5 F= -.17823173E+04 E0= -.17823173E+04  d E =-.178232E+04
   6 F= -.17829238E+04 E0= -.17829238E+04  d E =-.178292E+04
   7 F= -.17828786E+04 E0= -.17828786E+04  d E =-.178288E+04
   8 F= -.17830280E+04 E0= -.17830280E+04  d E =-.178303E+04
   9 F= -.17829861E+04 E0= -.17829861E+04  d E =-.178299E+04
  10 F= -.17830722E+04 E0= -.17830722E+04  d E =-.178307E+04
  11 F= -.17830578E+04 E0= -.17830578E+04  d E =-.178306E+04
  12 F= -.17830868E+04 E0= -.17830868E+04  d E =-.178309E+04
  13 F= -.17830815E+04 E0= -.17830815E+04  d E =-.178308E+04
  14 F= -.17830900E+04 E0= -.17830900E+04  d E =-.178309E+04
  15 F= -.17830894E+04 E0= -.17830894E+04  d E =-.178309E+04
  16 F= -.17830905E+04 E0= -.17830905E+04  d E =-.178309E+04
  17 F= -.17830897E+04 E0= -.17830897E+04  d E =-.178309E+04
  18 F= -.17830906E+04 E0= -.17830906E+04  d E =-.178309E+04
   1 F= -.17830898E+04 E0= -.17830898E+04  d E =-.987797E-14

       N       E                     dE             d eps       ncg     rms          rms(c)
...
DAV:   2    -0.178312801446E+04    0.46085E-01   -0.30835E-01   988   0.218E+00    0.102E+00
DAV:   3    -0.178309783251E+04    0.30182E-01   -0.57180E-02  1008   0.905E-01    0.576E-01
DAV:   4    -0.178308978884E+04    0.80437E-02   -0.58235E-02  1000   0.964E-01    0.230E-01
DAV:   5    -0.178309014114E+04   -0.35230E-03   -0.16069E-02  1008   0.553E-01    0.170E-01
DAV:   6    -0.178308990006E+04    0.24108E-03   -0.36193E-03  1008   0.287E-01    0.812E-02
DAV:   7    -0.178308984863E+04    0.51434E-04   -0.44010E-04   400   0.835E-02
   1 F= -.17830898E+04 E0= -.17830898E+04  d E =-.987797E-14

  free  energy   TOTEN  =     -1783.08984863 eV
  energy  without entropy=    -1783.08984863  energy(sigma->0) =    -1783.08984863
```

With the other k-point the same atoms gave this.

```
   1 F= -.17830633E+04 E0= -.17830633E+04  d E =-.899035E-24
```

Among the native defects, the two relaxed states gave these values.

| State | E_defect − E_perfect (eV) | Far atoms' constant (V) | E_corr (eV) | E_f against the pure elements, at E_F = 0 (eV) |
|---|---|---|---|---|
| Al-on-W antisite at −3 | 56.305 | −0.005 | 1.199 | 9.69 |
| W-on-Al antisite at +3 | −53.441 | 0.089 | 0.947 | −4.69 |

The pair's cell lies −1783.0899 − (−1785.5007) = 2.411 eV from the perfect one, and its largest force ended at 0.080 eV/Å. The relaxation and the second sampling of k took 39 min of wall time on 16 CPU cores. Far apart the two are cheapest at charges −3 and +3, where they cost (56.305) + (1.199) + (−53.441) + (0.947) = 5.009 eV, counting each one's difference and its correction. Two such point charges attract by 3.159 eV among their images and by 3.023 eV alone, so +0.136 eV is added to the pair's cell. Their binding energy is 5.009 − (2.547) = 2.46 ± 0.47 eV, where a positive value means that they attract. The error bar covers the k-points, the corrections and the three relaxations, and leaves out strain between images and the functional. An exchange adds and removes nothing, so the pair costs 2.55 eV under any conditions.

At the undoped crystal's Fermi level at 600 K a lone defect can take another charge. In their lowest charges there, the two cost 4.29 eV when O-rich and 4.72 eV when O-poor, so against those the neutral pair is bound by 1.74 and 2.18 eV. A charged pair wasn't tried, and could bind more.

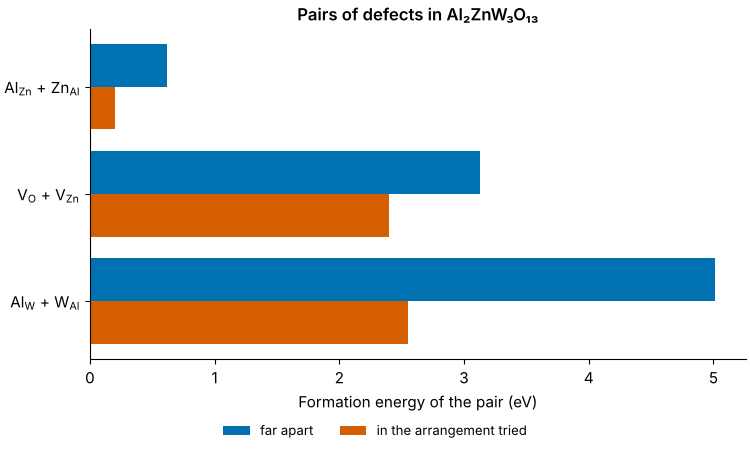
Each neutral pair's formation energy with its two defects far apart, and with the second on the nearest site of its kind to the first one's chosen site, which needn't be the closest pair in the crystal. The difference is their binding energy. A subscript is the site.

One arrangement of each pair was tried: the first defect on its chosen site, and the second on the nearest to that, which needn't be its own best. Another may bind more strongly.
